# Infrared spectrum and reflectivity: Ca2Sn5I2O6, polymorph S1

The nominal charges in Ca2Sn5I2O6 are Ca +2, Sn +2, I -1 and O -2.

## The lines

A vibration absorbs infrared light if it moves charge. Its dipole p is the sum over the atoms of the Born charge times the mass-weighted eigenvector over the root of the mass. The modes are from r²SCAN+rVV10 and the Born charges from r²SCAN, both in our DFT code. A line's strength, averaged over directions, is 974.88 |p|² in km/mol of cells, with p in e/√amu. For the strongest, at 505 cm⁻¹ (Au), that is 974.88 × 3.08983 = 3012.2 km/mol, or 1506.1 for each of the cell's 2 formula units.

| cm⁻¹ | µm | Symmetry | Strength (km/mol per formula unit) | Share of all (%) | Share along x, y, z (%) | Kinetic energy and motion |
| --- | --- | --- | --- | --- | --- | --- |
| 31.9 | 313.2 | Au | 3.36 | 0.0 | 75 21 4 | I 47%, Sn 41% |
| 40.3 | 248.1 | Au | 16.7 | 0.2 | 22 8 70 | I 85% |
| 52.4 | 190.8 | Au | 12.2 | 0.1 | 89 0 10 | I 74%, Sn 21% |
| 54.8 | 182.4 | Au | 5.39 | 0.1 | 39 47 15 | I 48%, Sn 43% |
| 57.0 | 175.6 | Au | 193 | 2.0 | 91 2 6 | Sn 61%, I 30% |
| 65.0 | 153.7 | Au | 13.0 | 0.1 | 3 97 0 | I 48%, Sn 40% |
| 66.5 | 150.4 | Au | 25.9 | 0.3 | 89 1 11 | Sn 48%, I 44% |
| 68.0 | 147.0 | Au | 11.6 | 0.1 | 61 12 27 | Sn 69%, I 22% |
| 79.6 | 125.6 | Au | 3.70 | 0.0 | 1 94 5 | Sn 71% |
| 86.9 | 115.1 | Au | 9.67 | 0.1 | 26 23 51 | Sn 69% |
| 91.8 | 109.0 | Au | 19.8 | 0.2 | 72 2 26 | Sn 67%, I 16% |
| 92.6 | 108.0 | Au | 4.60 | 0.0 | 0 60 40 | Sn 65% |
| 102.4 | 97.6 | Au | 4.54 | 0.0 | 38 22 39 | Sn 79% |
| 112.3 | 89.1 | Au | 69.3 | 0.7 | 1 2 97 | Sn 52%, I 44% |
| 119.8 | 83.4 | Au | 5.14 | 0.1 | 30 53 18 | Sn 79% |
| 123.5 | 80.9 | Au | 35.2 | 0.4 | 58 16 26 | Sn 60%, Ca 22%, O 15% |
| 143.4 | 69.7 | Au | 26.8 | 0.3 | 18 14 68 | Sn 53%, Ca 38% |
| 151.9 | 65.8 | Au | 13.9 | 0.1 | 73 2 25 | Sn 54%, Ca 34% |
| 168.0 | 59.5 | Au | 54.4 | 0.6 | 97 3 0 | Sn 65%, Ca 24% |
| 171.3 | 58.4 | Au | 25.8 | 0.3 | 14 85 2 | O 38%, Sn 36%, Ca 25% |
| 180.6 | 55.4 | Au | 46.6 | 0.5 | 76 14 10 | Ca 59%, O 21%, Sn 17% |
| 192.8 | 51.9 | Au | 51.6 | 0.5 | 0 57 43 | Ca 72% |
| 196.1 | 51.0 | Au | 33.1 | 0.3 | 0 98 1 | Ca 63%, O 22% |
| 217.1 | 46.1 | Au | 72.9 | 0.8 | 24 63 13 | Ca 52%, O 33% |
| 224.7 | 44.5 | Au | 40.6 | 0.4 | 14 61 26 | Ca 67%, O 24% |
| 242.2 | 41.3 | Au | 127 | 1.3 | 7 3 90 | Ca 53%, O 25%, Sn 21% |
| 253.2 | 39.5 | Au | 55.2 | 0.6 | 47 6 47 | O 51%, Ca 36% |
| 268.7 | 37.2 | Au | 21.7 | 0.2 | 42 5 53 | Ca 58%, O 25%, Sn 17% |
| 284.9 | 35.1 | Au | 80.5 | 0.8 | 82 13 5 | Ca 65%, Sn 18%, O 17% |
| 297.1 | 33.7 | Au | 177 | 1.8 | 62 11 27 | Ca 50%, O 41% |
| 312.0 | 32.0 | Au | 365 | 3.8 | 79 1 20 | O 69%, Ca 21% |
| 322.0 | 31.1 | Au | 67.3 | 0.7 | 26 62 11 | O 91%; stretches Sn–O |
| 353.9 | 28.3 | Au | 800 | 8.3 | 80 15 5 | O 83%; stretches Sn–O |
| 356.7 | 28.0 | Au | 457 | 4.8 | 85 9 6 | O 87% |
| 372.4 | 26.8 | Au | 70.0 | 0.7 | 10 69 22 | O 91% |
| 388.9 | 25.7 | Au | 96.3 | 1.0 | 51 31 18 | O 86% |
| 406.3 | 24.6 | Au | 1001 | 10.4 | 77 8 15 | O 86%; stretches Sn–O |
| 415.7 | 24.1 | Au | 378 | 3.9 | 16 33 51 | O 87%; stretches Sn–O |
| 435.7 | 23.0 | Au | 311 | 3.2 | 17 1 82 | O 89%; stretches Sn–O |
| 455.5 | 22.0 | Au | 462 | 4.8 | 8 87 5 | O 92%; stretches Sn–O |
| 501.0 | 20.0 | Au | 866 | 9.0 | 1 44 55 | O 93%; stretches Sn–O |
| 505.1 | 19.8 | Au | 1506 | 15.7 | 2 96 2 | O 93%; stretches Sn–O |
| 556.1 | 18.0 | Au | 413 | 4.3 | 25 36 39 | O 95%; stretches Sn–O |
| 567.5 | 17.6 | Au | 674 | 7.0 | 17 7 76 | O 93%; stretches Sn–O |
| 706.4 | 14.2 | Au | 892 | 9.3 | 21 0 79 | O 94%; stretches Sn–O |

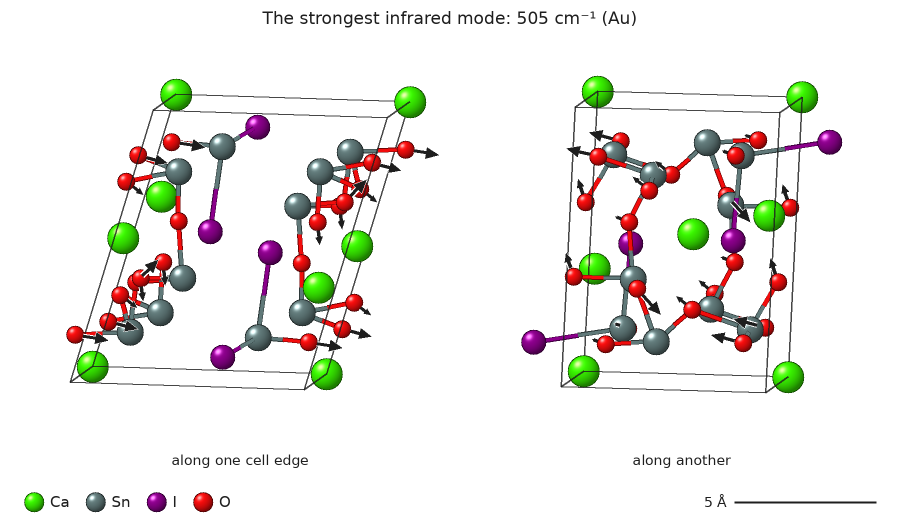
The strongest infrared mode of polymorph S1 of Ca2Sn5I2O6, at 505 cm⁻¹ (Au). Its kinetic energy and motion: O 93%; stretches Sn–O. The arrows give the atoms' displacements, much enlarged and seen along two edges of the cell. Those under 15% of the largest are left out.

## The spectrum

A line's oscillator tensor is S(αβ) = 4π(e²/4πε₀) p(α) p(β)/V, with e²/4πε₀ = 14.400 eV Å and V = 702.15 Å³, times 521.47² to put it in cm⁻². With ε∞, from the permittivity's run, in the last row:

| cm⁻¹ | S xx | yy | zz | yz | xz | xy |
| --- | --- | --- | --- | --- | --- | --- |
| 31.9 | 364 | 99 | 20 | 44 | -85 | -190 |
| 40.3 | 532 | 200 | 1671 | 578 | 943 | 326 |
| 52.4 | 1567 | 2 | 183 | -18 | -536 | 52 |
| 54.8 | 299 | 361 | 114 | -203 | -185 | 328 |
| 57.0 | 25420 | 584 | 1780 | 1020 | -6726 | -3854 |
| 65.0 | 59 | 1805 | 0 | -7 | -1 | 325 |
| 66.5 | 3304 | 21 | 405 | 92 | -1156 | -263 |
| 68.0 | 1017 | 199 | 453 | 300 | 679 | 450 |
| 79.6 | 7 | 499 | 26 | 114 | -14 | -59 |
| 86.9 | 365 | 314 | 712 | 473 | -509 | -338 |
| 91.8 | 2048 | 56 | 738 | 204 | -1229 | -340 |
| 92.6 | 0 | 395 | 267 | -325 | -7 | 9 |
| 102.4 | 250 | 147 | 256 | 194 | 253 | 192 |
| 112.3 | 114 | 157 | 9697 | 1235 | -1051 | -134 |
| 119.8 | 220 | 388 | 130 | 225 | -169 | -292 |
| 123.5 | 2945 | 822 | 1296 | 1032 | 1954 | 1556 |
| 143.4 | 710 | 522 | 2619 | 1169 | -1364 | -609 |
| 151.9 | 1470 | 38 | 494 | 137 | 853 | 236 |
| 168.0 | 7607 | 214 | 3 | -26 | -156 | 1276 |
| 171.3 | 502 | 3146 | 66 | 456 | 182 | 1257 |
| 180.6 | 5112 | 929 | 658 | -782 | 1834 | -2179 |
| 192.8 | 4 | 4214 | 3203 | 3674 | 111 | 127 |
| 196.1 | 19 | 4680 | 64 | 545 | 35 | 299 |
| 217.1 | 2505 | 6633 | 1347 | 2989 | 1837 | 4076 |
| 224.7 | 802 | 3538 | 1499 | -2303 | -1097 | 1685 |
| 242.2 | 1268 | 501 | 16528 | 2877 | -4578 | -797 |
| 253.2 | 3719 | 465 | 3747 | 1320 | -3733 | -1315 |
| 268.7 | 1307 | 149 | 1660 | 497 | -1473 | -441 |
| 284.9 | 9472 | 1498 | 608 | -955 | 2400 | -3767 |
| 297.1 | 15867 | 2705 | 6907 | 4323 | 10469 | 6551 |
| 312.0 | 41507 | 371 | 10611 | 1984 | -20987 | -3924 |
| 322.0 | 2553 | 6025 | 1100 | 2575 | -1676 | -3922 |
| 353.9 | 92357 | 16935 | 5783 | 9897 | -23111 | -39548 |
| 356.7 | 55894 | 6170 | 3669 | 4758 | -14321 | -18570 |
| 372.4 | 968 | 6897 | 2194 | -3890 | 1458 | -2584 |
| 388.9 | 7002 | 4330 | 2506 | 3294 | 4189 | 5506 |
| 406.3 | 110595 | 12084 | 21219 | 16013 | 48443 | 36558 |
| 415.7 | 8543 | 18180 | 27673 | -22430 | -15375 | 12462 |
| 435.7 | 7586 | 659 | 36502 | 4904 | 16640 | 2236 |
| 455.5 | 5370 | 57598 | 3495 | -14188 | 4332 | -17586 |
| 501.0 | 1712 | 54183 | 68635 | 60983 | -10840 | -9632 |
| 505.1 | 4129 | 207882 | 4521 | -30658 | -4321 | 29299 |
| 556.1 | 14597 | 21303 | 23436 | -22344 | 18496 | -17634 |
| 567.5 | 16110 | 6737 | 74061 | -22337 | -34542 | 10418 |
| 706.4 | 26303 | 59 | 101898 | 2460 | -51771 | -1250 |
| ε∞ | 5.877 | 4.679 | 5.077 | 0.207 | -0.288 | -0.203 |

Each line is a damped oscillator, which adds S/(ω₀² − ω² − iγω) to ε∞. A harmonic calculation gives no γ, so for drawing and tabulating the curves it is set to 3 cm⁻¹ plus 2% of ω₀, which is a setting and not a result. The peaks' heights rest on that, and their areas don't. With the complex index N = √ε, the reflectivity at normal incidence is |(N − 1)/(N + 1)|² and the absorption coefficient is 4πω Im N, with ω in cm⁻¹. Where a line is strong enough for its longitudinal frequency to lie well above it compared with the damping, the real part of the permittivity along its polarisation is negative over much of the range between the two, so light of that polarisation is strongly reflected there (a reststrahlen band), with a peak reflectivity that depends on the assumed damping. The permittivity has off-diagonal entries, which mix the polarisations, so these curves from its diagonal are approximate.

| cm⁻¹ | ε xx (real, imaginary) | ε yy (real, imaginary) | ε zz (real, imaginary) | Reflectivity along x, y, z (%) | Mean absorption (cm⁻¹) |
| --- | --- | --- | --- | --- | --- |
| 8 | 20.46, 0.12 | 8.57, 0.02 | 10.43, 0.04 | 40.7 24.1 27.8 | 0.732 |
| 16 | 21.23, 0.29 | 8.67, 0.04 | 10.66, 0.09 | 41.4 24.3 28.2 | 3.44 |
| 24 | 22.89, 0.64 | 8.90, 0.10 | 11.19, 0.20 | 42.8 24.8 29.1 | 11.4 |
| 32 | 24.63, 4.12 | 8.96, 0.99 | 12.48, 0.81 | 44.6 25.1 31.3 | 92.9 |
| 40 | 28.58, 5.44 | 9.06, 1.45 | 11.98, 10.90 | 47.4 25.5 39.2 | 368 |
| 48 | 40.60, 7.37 | 9.46, 0.48 | 9.21, 1.28 | 53.5 26.0 25.7 | 174 |
| 56 | 51.41, 93.74 | 9.63, 3.71 | 10.86, 7.23 | 71.7 28.4 34.0 | 1619 |
| 64 | -10.78, 14.83 | 9.82, 5.82 | 7.82, 1.78 | 66.5 31.2 23.2 | 1347 |
| 72 | -8.00, 4.53 | 5.71, 0.97 | 7.07, 0.90 | 73.7 17.2 20.8 | 996 |
| 80 | 0.70, 1.65 | 6.62, 1.66 | 8.93, 0.66 | 11.1 20.3 24.9 | 392 |
| 88 | 4.87, 2.81 | 6.76, 1.08 | 9.25, 2.36 | 18.2 20.1 26.5 | 444 |
| 96 | 3.10, 1.74 | 6.53, 0.54 | 8.78, 1.30 | 11.0 19.2 24.9 | 322 |
| 104 | 5.45, 0.97 | 7.04, 0.40 | 11.62, 2.10 | 16.5 20.5 30.3 | 257 |
| 112 | 7.29, 0.83 | 7.56, 0.51 | 9.10, 16.62 | 21.3 21.8 45.4 | 1156 |
| 120 | 9.25, 2.30 | 7.82, 1.18 | 3.43, 2.75 | 26.4 22.7 15.4 | 644 |
| 128 | 6.01, 1.51 | 6.85, 0.51 | 4.34, 1.17 | 18.6 20.1 13.3 | 364 |
| 136 | 8.01, 0.63 | 7.55, 0.26 | 6.39, 0.80 | 22.9 21.8 19.0 | 180 |
| 144 | 8.88, 1.39 | 7.62, 0.76 | 5.55, 3.27 | 25.1 22.1 20.6 | 627 |
| 152 | 9.25, 2.20 | 7.95, 0.31 | 5.52, 1.03 | 26.3 22.7 16.7 | 403 |
| 160 | 10.66, 1.49 | 8.65, 0.42 | 6.22, 0.33 | 28.5 24.3 18.3 | 243 |
| 168 | 9.32, 7.83 | 9.70, 1.83 | 6.89, 0.29 | 33.5 27.0 20.1 | 1085 |
| 176 | 7.91, 2.78 | 7.59, 1.53 | 7.49, 0.46 | 24.4 22.4 21.7 | 624 |
| 184 | 5.32, 2.51 | 8.51, 1.35 | 7.65, 0.74 | 18.5 24.3 22.1 | 689 |
| 192 | 7.20, 0.66 | 9.58, 4.78 | 7.80, 2.54 | 21.0 29.5 23.9 | 1064 |
| 200 | 8.31, 0.44 | 4.90, 2.44 | 6.77, 0.69 | 23.5 17.4 19.9 | 624 |
| 208 | 9.26, 0.54 | 7.16, 1.20 | 7.75, 0.49 | 25.6 21.2 22.3 | 347 |
| 216 | 9.78, 1.81 | 7.84, 4.44 | 8.46, 1.26 | 27.1 26.6 24.2 | 1148 |
| 224 | 9.21, 1.11 | 5.09, 3.11 | 8.55, 1.57 | 25.7 19.4 24.5 | 1044 |
| 232 | 9.88, 0.60 | 4.94, 0.85 | 9.60, 1.54 | 26.8 14.8 26.6 | 519 |
| 240 | 10.83, 1.04 | 5.91, 0.57 | 10.91, 7.08 | 28.6 17.5 33.9 | 1305 |
| 248 | 11.31, 1.30 | 6.26, 0.40 | 3.95, 3.55 | 29.5 18.5 18.9 | 1141 |
| 256 | 10.49, 1.77 | 6.49, 0.37 | 4.26, 2.08 | 28.3 19.1 15.0 | 894 |
| 264 | 11.84, 1.11 | 6.91, 0.26 | 5.71, 0.99 | 30.4 20.2 17.3 | 461 |
| 272 | 12.82, 1.46 | 7.25, 0.30 | 5.94, 0.92 | 31.9 21.0 17.8 | 509 |
| 280 | 15.04, 2.79 | 7.73, 0.51 | 6.86, 0.66 | 35.3 22.3 20.2 | 674 |
| 288 | 13.51, 4.58 | 7.59, 0.79 | 7.62, 1.02 | 34.4 22.0 22.2 | 1135 |
| 296 | 14.83, 7.74 | 7.83, 1.28 | 7.84, 2.97 | 38.1 22.8 24.4 | 2136 |
| 304 | 14.49, 6.12 | 7.63, 0.67 | 7.03, 1.88 | 36.5 22.1 21.5 | 1603 |
| 312 | 10.65, 15.84 | 8.37, 0.81 | 6.25, 4.14 | 44.5 23.8 23.7 | 3897 |
| 320 | 6.31, 5.60 | 8.71, 2.05 | 5.15, 1.52 | 27.0 25.2 16.3 | 2289 |
| 328 | 10.27, 3.18 | 7.60, 1.16 | 5.91, 0.71 | 28.9 22.2 17.6 | 1163 |
| 336 | 14.95, 3.71 | 8.71, 0.85 | 6.76, 0.54 | 35.6 24.5 19.9 | 1020 |
| 344 | 21.67, 8.20 | 10.09, 1.55 | 7.62, 0.78 | 43.7 27.5 22.1 | 1803 |
| 352 | 22.79, 31.88 | 10.43, 5.49 | 8.09, 2.30 | 56.6 31.5 24.2 | 6026 |
| 360 | -12.00, 21.83 | 5.54, 3.64 | 6.30, 1.75 | 67.2 21.5 19.6 | 8110 |
| 368 | -5.07, 6.44 | 7.19, 2.20 | 7.22, 1.05 | 57.3 22.2 21.3 | 4898 |
| 376 | 0.60, 3.67 | 6.73, 2.06 | 7.58, 1.06 | 23.2 21.0 22.1 | 2884 |
| 384 | 4.97, 3.81 | 7.95, 1.55 | 8.58, 1.15 | 21.0 23.3 24.4 | 2050 |
| 392 | 7.72, 5.47 | 8.22, 1.82 | 9.27, 1.70 | 28.2 24.0 26.1 | 2505 |
| 400 | 13.00, 12.00 | 9.67, 2.27 | 11.03, 3.22 | 40.9 27.2 30.1 | 3977 |
| 408 | -4.79, 23.53 | 8.92, 4.34 | 8.88, 6.85 | 60.3 28.0 31.7 | 9540 |
| 416 | -8.40, 8.36 | 7.20, 5.10 | 5.81, 7.78 | 66.0 26.9 31.6 | 9548 |
| 424 | -4.80, 3.41 | 6.85, 2.21 | 5.26, 3.91 | 64.7 21.5 21.7 | 6275 |
| 432 | -2.01, 2.68 | 8.74, 1.68 | 7.15, 6.21 | 45.3 25.0 29.0 | 5420 |
| 440 | -1.63, 2.05 | 10.65, 2.21 | 1.55, 5.33 | 44.1 28.8 27.0 | 5916 |
| 448 | -0.22, 1.33 | 13.14, 4.93 | 3.02, 2.07 | 21.9 34.2 12.1 | 3980 |
| 456 | 0.24, 1.59 | 8.08, 11.24 | 4.14, 1.66 | 15.1 38.3 13.7 | 5587 |
| 464 | 0.63, 0.80 | 5.32, 4.64 | 5.02, 1.05 | 5.2 23.7 15.3 | 3121 |
| 472 | 1.39, 0.51 | 8.51, 2.93 | 6.15, 0.98 | 1.7 25.6 18.4 | 1789 |
| 480 | 2.01, 0.42 | 11.86, 3.43 | 7.41, 1.31 | 3.4 31.5 21.9 | 1772 |
| 488 | 2.55, 0.43 | 16.34, 6.15 | 9.11, 2.51 | 5.6 38.4 26.3 | 2643 |
| 496 | 3.05, 0.64 | 21.88, 16.35 | 10.42, 7.19 | 7.9 48.1 33.6 | 6001 |
| 504 | 2.97, 1.06 | 5.18, 37.65 | 1.44, 9.58 | 8.6 61.5 38.8 | 13482 |
| 512 | 2.87, 0.60 | -15.67, 17.22 | 0.80, 3.36 | 7.2 72.3 20.9 | 12311 |
| 520 | 3.31, 0.38 | -10.17, 6.18 | 2.70, 1.62 | 8.6 74.8 9.6 | 8493 |
| 528 | 3.73, 0.36 | -5.95, 3.11 | 4.11, 1.18 | 10.2 72.4 12.6 | 6409 |
| 536 | 4.18, 0.45 | -3.26, 2.05 | 5.37, 1.24 | 11.9 63.4 16.5 | 5074 |
| 544 | 4.72, 0.77 | -1.28, 1.89 | 6.77, 1.87 | 14.0 39.7 20.9 | 4253 |
| 552 | 5.07, 1.86 | -0.10, 2.99 | 8.02, 4.12 | 16.6 24.8 26.4 | 5449 |
| 560 | 3.85, 2.46 | -1.51, 3.05 | 6.80, 6.85 | 15.2 38.7 30.0 | 7882 |
| 568 | 2.82, 2.53 | -1.38, 1.98 | 1.74, 9.98 | 13.7 40.7 39.1 | 9805 |
| 576 | 2.35, 1.10 | -0.88, 1.01 | -1.46, 4.23 | 6.7 42.0 38.1 | 7547 |
| 584 | 2.86, 0.50 | -0.16, 0.59 | 0.10, 1.75 | 7.0 25.8 17.7 | 4110 |
| 592 | 3.24, 0.29 | 0.39, 0.42 | 1.27, 0.95 | 8.3 6.3 4.0 | 1940 |
| 600 | 3.52, 0.21 | 0.81, 0.32 | 2.05, 0.62 | 9.3 1.0 4.1 | 1115 |
| 608 | 3.73, 0.16 | 1.15, 0.26 | 2.61, 0.46 | 10.1 0.5 5.9 | 766 |
| 616 | 3.90, 0.13 | 1.43, 0.21 | 3.05, 0.37 | 10.8 1.0 7.6 | 586 |
| 624 | 4.06, 0.12 | 1.67, 0.18 | 3.42, 0.32 | 11.3 1.7 9.0 | 482 |
| 632 | 4.19, 0.11 | 1.88, 0.16 | 3.74, 0.29 | 11.8 2.5 10.2 | 420 |
| 640 | 4.32, 0.10 | 2.06, 0.14 | 4.04, 0.29 | 12.3 3.2 11.3 | 387 |
| 648 | 4.44, 0.11 | 2.21, 0.12 | 4.34, 0.30 | 12.7 3.9 12.4 | 376 |
| 656 | 4.57, 0.12 | 2.36, 0.11 | 4.66, 0.34 | 13.2 4.5 13.5 | 390 |
| 664 | 4.70, 0.13 | 2.48, 0.10 | 5.02, 0.42 | 13.6 5.0 14.8 | 435 |
| 672 | 4.86, 0.17 | 2.60, 0.09 | 5.47, 0.58 | 14.1 5.5 16.2 | 532 |
| 680 | 5.05, 0.25 | 2.70, 0.08 | 6.06, 0.88 | 14.8 5.9 18.1 | 734 |
| 688 | 5.30, 0.43 | 2.79, 0.07 | 6.89, 1.58 | 15.6 6.3 20.9 | 1190 |
| 696 | 5.58, 0.92 | 2.88, 0.07 | 7.88, 3.49 | 16.8 6.7 25.2 | 2399 |
| 704 | 5.11, 2.06 | 2.96, 0.07 | 5.93, 7.90 | 17.1 7.0 31.8 | 5518 |
| 712 | 3.60, 1.54 | 3.03, 0.06 | -0.02, 5.89 | 11.8 7.3 33.6 | 6363 |
| 720 | 3.67, 0.64 | 3.10, 0.05 | 0.13, 2.41 | 10.3 7.6 20.4 | 3772 |
| 728 | 3.95, 0.32 | 3.16, 0.05 | 1.09, 1.18 | 11.0 7.8 5.7 | 1832 |
| 736 | 4.15, 0.19 | 3.22, 0.05 | 1.77, 0.68 | 11.7 8.1 3.4 | 962 |
| 744 | 4.29, 0.13 | 3.28, 0.04 | 2.24, 0.45 | 12.2 8.3 4.4 | 598 |
| 752 | 4.40, 0.10 | 3.33, 0.04 | 2.58, 0.32 | 12.6 8.5 5.6 | 417 |
| 760 | 4.49, 0.07 | 3.37, 0.04 | 2.83, 0.24 | 12.9 8.7 6.6 | 314 |
| 768 | 4.56, 0.06 | 3.42, 0.03 | 3.03, 0.19 | 13.1 8.9 7.3 | 248 |
| 776 | 4.62, 0.05 | 3.46, 0.03 | 3.19, 0.15 | 13.3 9.1 8.0 | 204 |
| 784 | 4.68, 0.04 | 3.50, 0.03 | 3.32, 0.13 | 13.5 9.2 8.5 | 173 |
| 792 | 4.73, 0.04 | 3.54, 0.03 | 3.43, 0.11 | 13.7 9.4 9.0 | 150 |
| 800 | 4.77, 0.03 | 3.58, 0.03 | 3.53, 0.09 | 13.8 9.5 9.3 | 132 |
| 808 | 4.81, 0.03 | 3.61, 0.03 | 3.62, 0.08 | 14.0 9.6 9.7 | 117 |
| 816 | 4.84, 0.03 | 3.64, 0.02 | 3.69, 0.07 | 14.1 9.8 10.0 | 106 |
| 824 | 4.88, 0.03 | 3.67, 0.02 | 3.76, 0.06 | 14.2 9.9 10.2 | 96.4 |
| 832 | 4.91, 0.02 | 3.70, 0.02 | 3.82, 0.06 | 14.3 10.0 10.4 | 88.4 |
| 840 | 4.94, 0.02 | 3.73, 0.02 | 3.87, 0.05 | 14.4 10.1 10.6 | 81.6 |

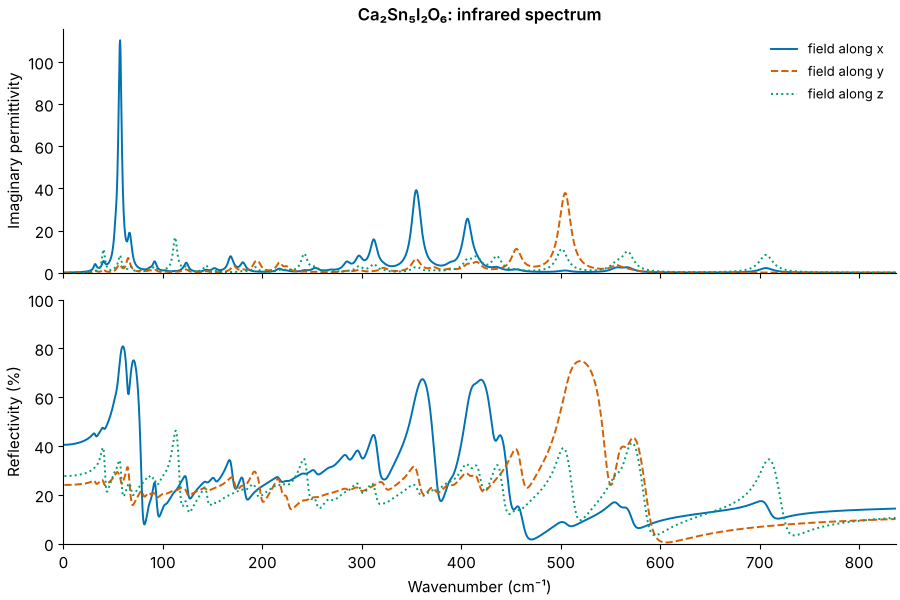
The imaginary permittivity (top) and the reflectivity at normal incidence (bottom) of polymorph S1 of Ca2Sn5I2O6, for light polarised along each Cartesian axis. Each line has an assumed width of 3 cm⁻¹ plus 2% of its frequency.

Without damping, the widest bands of negative permittivity are 416–432 cm⁻¹ along x; 505–547 cm⁻¹ along y; 568–586 cm⁻¹ along z. The widest bands were found on a grid that stops at some weak modes' narrow breaks and steps over others; with no break under 0.5 cm⁻¹ ending one, the widest is 357–376 cm⁻¹ along x; only bands with an end that moves by over 3% are named, and only for this ordering.

## Error bars

The whole strength is 9621 ± 53 km/mol per formula unit. Worked out again, it changes by 52.6 with the Born charges raised by the program's estimate of their error.

The error bars are numerical, and rounded up. They leave out the functional's own error, which is usually the larger, and all effects of temperature.

## Limits

Widths are assumed. Overtones, combinations, free carriers and the shifts that a powder's grains cause are left out.
